# Thermal conductivity of the lattice: Hf8GaMo4, polymorph F3

The DFT runs are in VASP (r²SCAN+rVV10).

Hf8GaMo4 is treated as an alloy, with no charges.

The phonons here are calculated in the learned interatomic potential that was used for the structure search.

Phonons carry heat in two ways. Each mode travels as a particle until it is scattered, which gives κ = Σ c·v·v·τ/V from its heat capacity c, group velocity v and lifetime τ. Where branches lie closer together than their widths, heat also passes between them like a wave. That second part, the coherence, comes from the terms of the Green–Kubo formula that join two different branches at one wave vector, each weighted by a Lorentzian of their difference in frequency with the sum of their widths. It is negligible in simple crystals, but its share grows with temperature, and it can dominate in large or soft cells. Both need the modes' widths, and so the cubic part of the energy.

Polymorph F3's values are those of ordering F3-1 (P1, 52 atoms) alone. It stands for 100% of the weight at 300 K, which is its own and that of any other orderings that weren't calculated and are assigned to it. It is periodic, so disorder among the sites isn't included.

## Polymorph F3

The structure (13 atoms in the primitive cell) is at rest in the potential, and its harmonic constants come from a supercell of 1963 atoms.

### How anharmonic it is

Six supercells were drawn at each temperature from the harmonic phonons' own distribution of displacements, with zero-point motion and without modes under 0.3 THz. The measure is the rms of the force that the harmonic constants miss, over the rms of the whole force. The test's supercell is smaller than the phonons', and has harmonic constants of its own. Perturbation theory is taken here to be rough where that passes 0.4.

| T (K) | All atoms | Ga | Mo | Hf |
| --- | --- | --- | --- | --- |
| 100 | 0.099 | 0.110 | 0.085 | 0.106 |
| 300 | 0.194 | 0.163 | 0.179 | 0.208 |
| 600 | 0.245 | 0.230 | 0.237 | 0.252 |

### Third-order force constants

Each atom of the primitive cell was moved by ±0.03 Å along each axis, together with each atom within 6.05 Å of it, in a supercell of 104 atoms. That took 21,636 supercells. From the force F on a third atom, Φ = −[F(+,+) − F(+,−) − F(−,+) + F(−,−)]/(4h²), where h is the step. The constants were kept for the 14,905 ordered sets of three atoms, the first in the primitive cell, that all lie within that range of one another. They should not depend on the order of the three, and averaging over the orders changed them by 2.03%. They should also sum to zero over any one atom, since moving the whole crystal costs nothing. The cut-off breaks that rule slightly, and restoring it changed them by 3.78%.

### Widths

A mode decays into two others, or merges with one, at a rate given by the golden rule, and its width is that rate over 2π. The sum runs over a mesh of 660 wave vectors, of which 196 are distinct, with tetrahedra for the conservation of energy. Natural isotopes add a width that doesn't depend on temperature. Widths here are full widths in THz, and a lifetime is τ = 1/(2π × width). These are the optical modes at Γ. The rule fails for a mode that is wider than its frequency, and overstates the isotopes' width in a flat branch.

| Mode | THz | Width at 100 K | 300 K | 600 K | From isotopes | Lifetime at 300 K (ps) |
| --- | --- | --- | --- | --- | --- | --- |
| 4 | 0.46 | 0.0198 | 0.0635 | 0.1278 | 0.0000 | 2.51 |
| 5 | 1.18 | 0.0122 | 0.0399 | 0.0805 | 0.0000 | 3.99 |
| 6 | 1.52 | 0.0078 | 0.0267 | 0.0541 | 0.0000 | 5.96 |
| 7 | 1.55 | 0.0104 | 0.0351 | 0.0709 | 0.0000 | 4.53 |
| 8 | 2.22 | 0.0527 | 0.1718 | 0.3466 | 0.0004 | 0.924 |
| 9 | 2.77 | 0.0135 | 0.0421 | 0.0846 | 0.0005 | 3.74 |
| 10 | 2.91 | 0.0131 | 0.0408 | 0.0820 | 0.0005 | 3.85 |
| 11 | 2.97 | 0.0296 | 0.0931 | 0.1871 | 0.0004 | 1.70 |
| 12 | 3.08 | 0.0076 | 0.0241 | 0.0486 | 0.0004 | 6.50 |
| 13 | 3.14 | 0.0192 | 0.0605 | 0.1216 | 0.0004 | 2.62 |
| 14 | 3.21 | 0.0196 | 0.0607 | 0.1218 | 0.0007 | 2.59 |
| 15 | 3.24 | 0.0266 | 0.0826 | 0.1659 | 0.0007 | 1.91 |
| 16 | 3.28 | 0.0251 | 0.0798 | 0.1607 | 0.0007 | 1.98 |
| 17 | 3.35 | 0.0123 | 0.0381 | 0.0766 | 0.0002 | 4.15 |
| 18 | 3.38 | 0.0258 | 0.0830 | 0.1673 | 0.0005 | 1.91 |
| 19 | 3.43 | 0.0272 | 0.0856 | 0.1721 | 0.0007 | 1.84 |
| 20 | 3.73 | 0.0079 | 0.0238 | 0.0477 | 0.0006 | 6.51 |
| 21 | 3.78 | 0.0139 | 0.0415 | 0.0830 | 0.0017 | 3.68 |
| 22 | 3.83 | 0.0083 | 0.0280 | 0.0566 | 0.0089 | 4.32 |
| 23 | 3.85 | 0.0073 | 0.0242 | 0.0489 | 0.0003 | 6.50 |
| 24 | 3.93 | 0.0131 | 0.0385 | 0.0770 | 0.0011 | 4.01 |
| 25 | 3.97 | 0.0141 | 0.0422 | 0.0845 | 0.0003 | 3.74 |
| 26 | 4.20 | 0.0495 | 0.1462 | 0.2920 | 0.0034 | 1.06 |
| 27 | 4.41 | 0.0532 | 0.1602 | 0.3208 | 0.0078 | 0.947 |
| 28 | 4.92 | 0.0945 | 0.2642 | 0.5246 | 0.0311 | 0.539 |
| 29 | 5.16 | 0.0287 | 0.0824 | 0.1641 | 0.0053 | 1.81 |
| 30 | 5.29 | 0.0218 | 0.0600 | 0.1189 | 0.0012 | 2.60 |
| 31 | 5.49 | 0.0064 | 0.0175 | 0.0346 | 0.0240 | 3.84 |
| 32 | 5.51 | 0.0058 | 0.0158 | 0.0312 | 0.0350 | 3.13 |
| 33 | 5.52 | 0.0022 | 0.0062 | 0.0122 | 0.0157 | 7.27 |
| 34 | 5.62 | 0.0326 | 0.0893 | 0.1770 | 0.0018 | 1.75 |
| 35 | 6.41 | 0.0090 | 0.0240 | 0.0475 | 0.0403 | 2.47 |
| 36 | 6.41 | 0.0076 | 0.0202 | 0.0399 | 0.0006 | 7.64 |
| 37 | 6.71 | 0.0359 | 0.0950 | 0.1875 | 0.0012 | 1.65 |
| 38 | 8.09 | 0.0253 | 0.0627 | 0.1228 | 0.0256 | 1.80 |
| 39 | 8.21 | 0.0175 | 0.0426 | 0.0831 | 0.0008 | 3.67 |

Over the whole mesh at 300 K, with the branches numbered by frequency and the means weighted by heat capacity:

| Branch | Mean THz | Heat capacity (kJ/(m³ K)) | Mean speed (km/s) | Mean width (THz) | Particle conductivity (mW/(m K)) |
| --- | --- | --- | --- | --- | --- |
| 1 | 0.98 | 54.2 | 1.327 | 0.0752 | 136.9 |
| 2 | 1.49 | 54.1 | 1.364 | 0.0474 | 348.6 |
| 3 | 1.62 | 54.0 | 1.376 | 0.0543 | 154.8 |
| 4 | 1.83 | 54.0 | 1.157 | 0.0536 | 226.8 |
| 5 | 1.95 | 54.0 | 1.026 | 0.0598 | 85.7 |
| 6 | 2.14 | 53.9 | 1.034 | 0.0627 | 135.9 |
| 7 | 2.31 | 53.8 | 0.945 | 0.0545 | 90.0 |
| 8 | 2.49 | 53.7 | 0.580 | 0.0679 | 26.0 |
| 9 | 2.64 | 53.6 | 0.513 | 0.0514 | 23.9 |
| 10 | 2.75 | 53.6 | 0.375 | 0.0512 | 12.0 |
| 11 | 2.83 | 53.5 | 0.346 | 0.0491 | 9.4 |
| 12 | 2.91 | 53.5 | 0.391 | 0.0493 | 11.3 |
| 13 | 2.98 | 53.4 | 0.372 | 0.0493 | 10.0 |
| 14 | 3.07 | 53.4 | 0.406 | 0.0566 | 10.7 |
| 15 | 3.15 | 53.3 | 0.385 | 0.0625 | 9.0 |
| 16 | 3.23 | 53.3 | 0.297 | 0.0662 | 4.5 |
| 17 | 3.32 | 53.2 | 0.307 | 0.0675 | 5.0 |
| 18 | 3.43 | 53.1 | 0.330 | 0.0581 | 7.3 |
| 19 | 3.51 | 53.0 | 0.327 | 0.0533 | 9.1 |
| 20 | 3.64 | 52.9 | 0.286 | 0.0423 | 7.3 |
| 21 | 3.71 | 52.9 | 0.291 | 0.0485 | 6.3 |
| 22 | 3.81 | 52.8 | 0.167 | 0.0539 | 1.9 |
| 23 | 3.91 | 52.7 | 0.152 | 0.0525 | 1.7 |
| 24 | 4.06 | 52.6 | 0.336 | 0.0858 | 7.4 |
| 25 | 4.25 | 52.4 | 0.384 | 0.1218 | 5.2 |
| 26 | 4.44 | 52.2 | 0.577 | 0.0914 | 17.4 |
| 27 | 4.69 | 52.0 | 0.705 | 0.1502 | 17.2 |
| 28 | 4.98 | 51.7 | 0.346 | 0.2256 | 4.2 |
| 29 | 5.16 | 51.5 | 0.328 | 0.0607 | 6.9 |
| 30 | 5.24 | 51.4 | 0.278 | 0.0797 | 3.6 |
| 31 | 5.33 | 51.3 | 0.286 | 0.0812 | 6.4 |
| 32 | 5.37 | 51.2 | 0.260 | 0.0953 | 4.4 |
| 33 | 5.42 | 51.2 | 0.274 | 0.1039 | 7.2 |
| 34 | 5.53 | 51.0 | 0.245 | 0.1039 | 3.7 |
| 35 | 5.83 | 50.7 | 1.072 | 0.0469 | 92.5 |
| 36 | 6.23 | 50.1 | 0.642 | 0.0498 | 33.1 |
| 37 | 6.49 | 49.8 | 0.395 | 0.1139 | 6.8 |
| 38 | 7.33 | 48.6 | 1.400 | 0.0604 | 149.1 |
| 39 | 7.69 | 48.1 | 1.174 | 0.0768 | 68.2 |

The heat capacity comes to 2.05 MJ/(m³ K), and the last column to 1.77 W/(m K). The mean mode moves at 0.58 km/s and has a width of 0.072 THz, against a mean spacing between branches of 8.21/39 = 0.21 THz. Weighted by the particle conductivity, the median speed is 1.75 km/s, the median lifetime 4.8 ps and the median mean free path 8.3 nm.

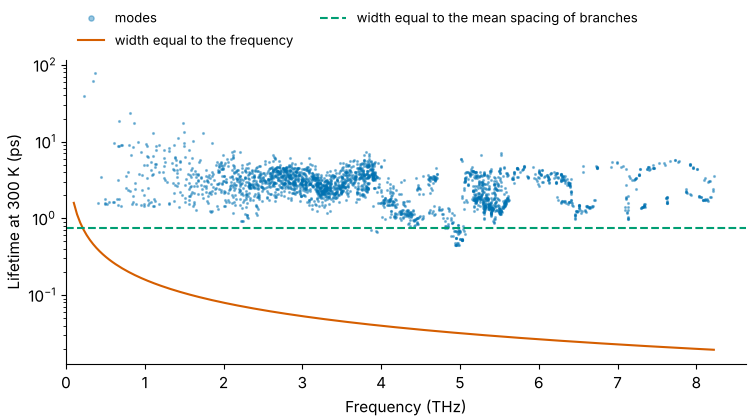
The lifetimes at 300 K of 2,500 modes of F3, picked at random from the mesh's distinct wave vectors. Modes below the dashed line overlap their neighbours, as do some above it where branches crowd. Below the solid line a mode would hardly oscillate, and none of those drawn lies there.

### The conductivity

Conductivities are in W/(m K). x, y and z are the Cartesian axes in which the conventional cell's unit vectors are a = (0.000, −0.238, 0.971), b = (1.000, 0.000, 0.000), c = (0.000, 1.000, −0.007).

| T (K) | xx | yy | zz | yz | xz | xy | Mean as particles | Mean between branches | Mean in total | Width ÷ frequency, capped at 100%, mean by heat capacity |
| --- | --- | --- | --- | --- | --- | --- | --- | --- | --- | --- |
| 50 | 11.471 | 6.388 | 9.771 | −1.804 | 0.001 | 0.003 | 9.174 | 0.036 | 9.210 | 0.4% |
| 100 | 5.938 | 2.891 | 5.289 | −1.000 | 0.001 | 0.002 | 4.614 | 0.092 | 4.706 | 0.7% |
| 150 | 4.261 | 1.947 | 3.915 | −0.753 | 0.000 | 0.001 | 3.247 | 0.128 | 3.375 | 1.0% |
| 200 | 3.390 | 1.501 | 3.161 | −0.611 | 0.000 | 0.001 | 2.532 | 0.152 | 2.684 | 1.3% |
| 300 | 2.462 | 1.067 | 2.317 | −0.444 | 0.000 | 0.001 | 1.767 | 0.181 | 1.949 | 2.0% |
| 400 | 1.967 | 0.854 | 1.852 | −0.348 | 0.000 | 0.001 | 1.359 | 0.199 | 1.558 | 2.6% |
| 500 | 1.658 | 0.728 | 1.557 | −0.286 | 0.000 | 0.000 | 1.104 | 0.210 | 1.314 | 3.3% |
| 600 | 1.445 | 0.645 | 1.353 | −0.243 | 0.000 | 0.000 | 0.930 | 0.218 | 1.148 | 3.9% |
| 750 | 1.227 | 0.562 | 1.143 | −0.198 | 0.000 | 0.000 | 0.752 | 0.225 | 0.977 | 4.9% |
| 900 | 1.079 | 0.507 | 1.000 | −0.166 | 0.000 | 0.000 | 0.632 | 0.230 | 0.862 | 5.9% |

At 300 K the principal values are 0.926, 2.46 and 2.46, and the terms between branches give 9% of the mean. From 300 to 600 K the mean goes as T to the power −0.76, where particles with a classical heat capacity would give −1. The value at 50 K hangs on few modes, and is the least sure.

With the heat capacity C, the mean conductivity gives the diffusivity κ/C, which sets how fast a change of temperature spreads, and the effusivity √(κC), which sets how much heat a surface takes up.

| T (K) | κ (W/(m K)) | C (MJ/(m³ K)) | Diffusivity (mm²/s) | Effusivity (W √s/(m² K)) |
| --- | --- | --- | --- | --- |
| 100 | 4.71 | 1.58 | 2.98 | 2730 |
| 300 | 1.95 | 2.05 | 0.953 | 2000 |
| 600 | 1.15 | 2.10 | 0.546 | 1550 |

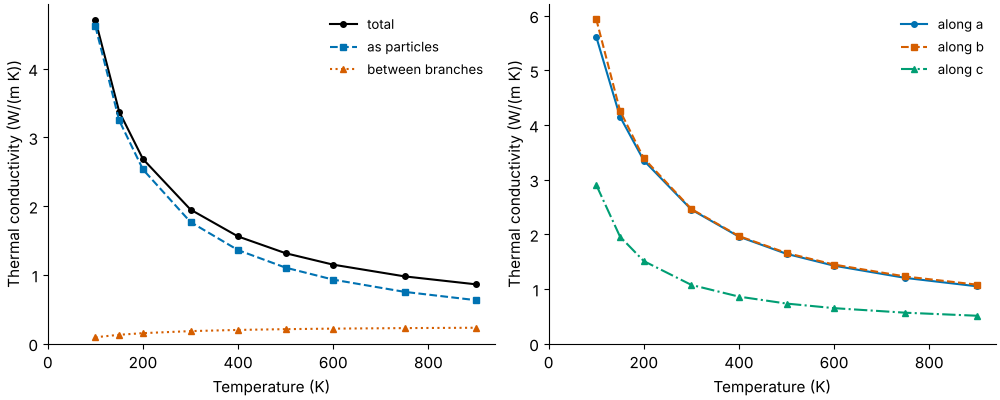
The lattice's thermal conductivity of F3, from the first run (on a mesh, with Lorentzian lines), as the mean over directions with its two parts (left), and in total along the conventional cell's axes (right).

### Which phonons carry it

| Frequency (THz) | Particle conductivity at 300 K (mW/(m K)) |
| --- | --- |
| 0.00 to 0.41 | 49.3 |
| 0.41 to 0.82 | 250.2 |
| 0.82 to 1.23 | 268.5 |
| 1.23 to 1.64 | 252.1 |
| 1.64 to 2.06 | 239.2 |
| 2.06 to 2.47 | 129.0 |
| 2.47 to 2.88 | 61.7 |
| 2.88 to 3.29 | 46.4 |
| 3.29 to 3.70 | 30.7 |
| 3.70 to 4.11 | 15.1 |
| 4.11 to 4.52 | 19.1 |
| 4.52 to 4.93 | 20.5 |
| 4.93 to 5.34 | 20.5 |
| 5.34 to 5.76 | 51.6 |
| 5.76 to 6.17 | 68.7 |
| 6.17 to 6.58 | 33.4 |
| 6.58 to 6.99 | 42.0 |
| 6.99 to 7.40 | 68.1 |
| 7.40 to 7.81 | 73.1 |
| 7.81 to 8.22 | 28.4 |

| Mean free path up to (nm) | Share of the particle conductivity |
| --- | --- |
| 0.48 | 0.5% |
| 0.96 | 2.6% |
| 1.9 | 9.5% |
| 3.9 | 25.3% |
| 7.7 | 48.3% |
| 15 | 68.3% |
| 31 | 79.9% |
| 62 | 90.5% |
| 124 | 94.2% |

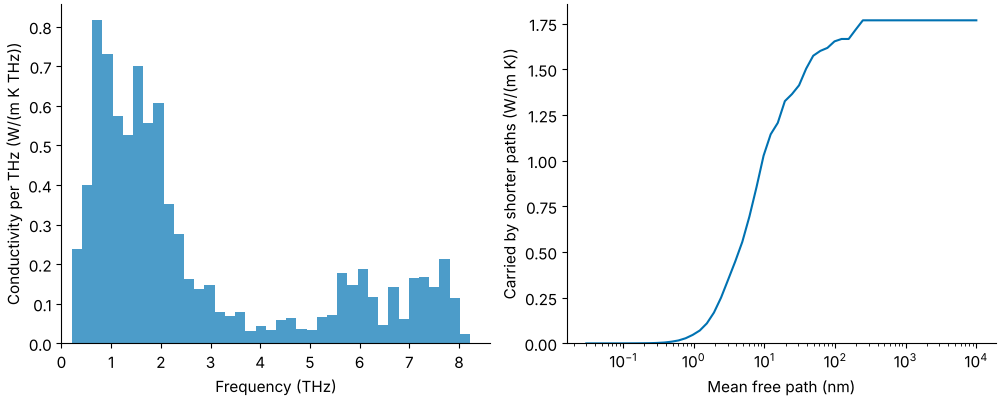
Which phonons of F3 carry the particle part of the conductivity at 300 K, by frequency (left) and accumulated over mean free path (right). Half of it comes from under 1.7 THz, and half from paths shorter than 8.3 nm.

Walls a distance L apart add a rate of about v/L to each mode. This is the mean conductivity with them, taking the terms between branches as unchanged, beside that of an isotopically pure crystal.

| T (K) | Large crystal | L = 10 nm | L = 30 nm | L = 100 nm | L = 1,000 nm | No isotopes |
| --- | --- | --- | --- | --- | --- | --- |
| 100 | 4.71 | 1.42 | 2.28 | 3.23 | 4.36 | 5.08 |
| 300 | 1.95 | 1.10 | 1.44 | 1.70 | 1.91 | 2.10 |
| 600 | 1.15 | 0.820 | 0.969 | 1.07 | 1.14 | 1.20 |

### Convergence

At 300 K, as means over directions in W/(m K):

| Run | Wave vectors | Range of the constants (Å) | As particles | Between branches | Total |
| --- | --- | --- | --- | --- | --- |
| Main | 660 | 6.05 | 1.767 | 0.181 | 1.949 |
| Coarser mesh | 256 | 6.05 | 1.657 | 0.193 | 1.850 |
| Coarser mesh and shorter range | 256 | 4.96 | 1.684 | 0.190 | 1.874 |

The bar below also uses the test against r²SCAN+rVV10 that was made for the thermal expansion, in which the potential's harmonic forces were 1.01 times DFT's, and its anharmonic ones 1.00 times.

The runs' differences give an error bar on the mean at 300 K. Where the finer mesh gives more, what a mesh misses is taken to go as its spacing. The particle part goes as the harmonic constants to the power 3.5, over the square of the cubic ones, and the coherence roughly as the root of the harmonic ones. Scaling each set to match DFT's forces gives the last two rows.

| Source | Arithmetic | Change (W/(m K)) |
| --- | --- | --- |
| Mesh, carried on to an endless one | (1.949 − 1.850)/(∛(660/256) − 1) | 0.267 |
| Range of the constants | 1.874 − 1.850 | 0.024 |
| The potential against DFT, in the particle part | 1.767 × (1.00²/1.01^3.5 − 1) | −0.060 |
| The potential against DFT, in the coherence | 0.181 × (1/√1.01 − 1) | −0.001 |

The root of the sum of their squares is 0.275 W/(m K).

A finite mesh misses the longest sound waves, and relaxation times treat collisions that keep the crystal momentum as if they resisted the flow. Both tend to make the value too low, and leaving out four-phonon scattering and defects makes it too high.

## The polymorph's values

At 300 K the mean is 1.9 ± 0.3 W/(m K). That bar is the mean's alone, and covers the mesh and the range of the third-order constants, and the potential's difference from DFT. It doesn't cover the harmonic supercell's size, four-phonon scattering, the shift of frequencies with temperature or defects, which may matter more.

At 300 K F3 conducts 2.45, 2.46 and 1.07 W/(m K) along its conventional axes a, b and c. Half of its particle part comes from mean free paths under 8.3 nm, and grains of 30 nm would bring the mean down to 1.44 W/(m K).

This is the lattice's part alone. If it is a metal, as in the DFT that relaxed it, the electrons carry heat too and scatter the phonons, and both are left out. The values are for a perfect crystal, and assume that the phase survives at each temperature.


